# Polymorphs under pressure: NaZn6Cu6Ag5I24, polymorph F2

DFT here is VASP in r²SCAN+rVV10.

The nominal charges in NaZn6Cu6Ag5I24 are Na +1, Zn +2, Cu +1, Ag +1 and I -1.

## The polymorphs of NaZn6Cu6Ag5I24 under pressure

Pressure favours the denser polymorph, since its free energy rises at a rate equal to its volume. All are counted from F2, which has the lowest free energy at 300 K among those calculated in DFT, though it need not have the lowest static energy. To first order, one that lies ΔF above it and differs in volume by ΔV overtakes it at P = −ΔF/ΔV, where one GPa times one Å³ is 6.2415 meV. The static energy ΔE gives a second estimate, without vibrations or the orderings' entropy.

No new runs are needed for this. A static energy is that of the polymorph's lowest state, as it was relaxed for the ranking in r²SCAN+rVV10, with no spin–orbit coupling, and a volume is the mean over its states by their shares at 300 K. The free energies are those of the polymorphs' ranking, which adds the learned potential's harmonic vibrations and the orderings' entropy to DFT's energies. A relaxation settles a volume only roughly, so a ΔV within a chosen 0.5%, here 0.162 Å³/atom, is taken to leave the crossing unresolved.

| polymorph | volume (Å³/atom) | ΔV (Å³/atom) | ΔF at 300 K (meV/atom) | static ΔE (meV/atom) | crossing at 300 K (GPa) | static crossing (GPa) |
| --- | --- | --- | --- | --- | --- | --- |
| F2 | 32.725 | 0.000 | 0.00 | 0.00 | — | — |
| F1 | 32.921 | +0.196 | +0.04 | -0.03 | none | already lower |
| F3 | 32.862 | +0.137 | +0.11 | +0.50 | unresolved | unresolved |
| S908 | 32.924 | +0.199 | +3.11 | +2.54 | none | none |
| S764 | 32.955 | +0.230 | +3.62 | +1.54 | none | none |
| S894 | 32.948 | +0.223 | +3.77 | +2.32 | none | none |
| S892 | 32.974 | +0.249 | +4.00 | +2.51 | none | none |
| S980 | 32.863 | +0.138 | +4.56 | +3.16 | unresolved | unresolved |
| S875 | 32.605 | -0.120 | +4.91 | +2.15 | unresolved | unresolved |
| S1238 | 33.072 | +0.347 | +11.83 | +8.81 | none | none |
| S1239 | 32.694 | -0.031 | +13.90 | +10.19 | unresolved | unresolved |
| S1262 | 32.936 | +0.211 | +16.19 | +13.33 | none | none |
| S2426 | 33.050 | +0.325 | +45.35 | +39.67 | none | none |

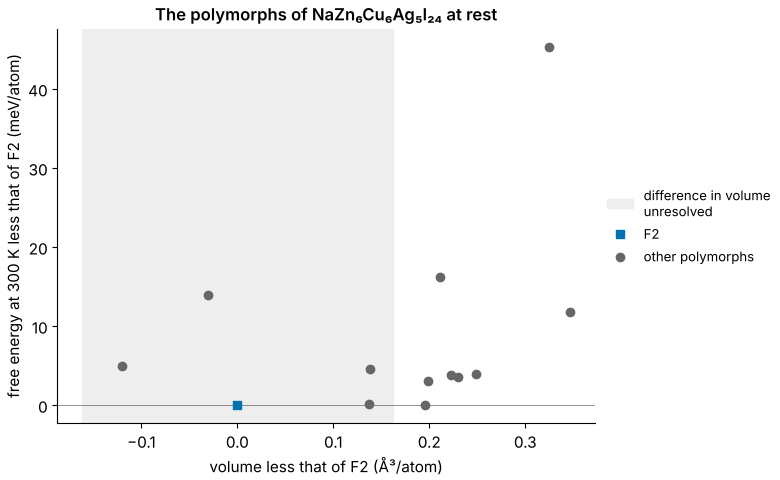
Each polymorph's free energy at 300 K against its static volume, both counted from those of F2. Pressure favours the points to the left.

First order neglects that two polymorphs may compress differently, so it holds only at a pressure that is small beside the bulk modulus. That of F2's main ordering is 22.8 GPa, and the order is followed to a fifth of it, 4.6 GPa. No polymorph that is more than 0.5% denser overtakes F2 at 300 K up to 4.6 GPa. Allowing for a volume that is up to 0.162 Å³/atom smaller than calculated, F3 and S875 might overtake F2 below 4.6 GPa.

### How far to trust it

The thermal terms are the learned potential's and harmonic, which is poor for a polymorph with soft modes, and nothing here measures their error. The volumes are static ones at rest, so thermal expansion is left out. Only polymorphs that were calculated in DFT are compared, so a denser one that is high at rest would be missed, and so would decomposition into other compounds.
